# Raman spectra of a single crystal: K2Rb2AgHgAs6S18, polymorph F1

The nominal charges in K2Rb2AgHgAs6S18 are K +1, Rb +1, Ag +1, Hg +1, As +5 and S -2.

## Ordering F1-1 (P1)

It stands for 80% of the polymorph at 300 K. Its modes are its own, so what follows isn't averaged with other orderings.

The modes are from r²SCAN+rVV10, and the response to a field from r²SCAN, in our DFT code.

A single crystal shows a mode's Raman tensor entry by entry. With the laser polarised along i and the analyser along j, a line's area goes as the square of the entry ij, summed over a degenerate mode's partners, times (ν₀ − ν)⁴ (n + 1)/ν, as in a powder. The tensors are those calculated for the Raman spectrum, in the Cartesian axes of the relaxed cell, and are printed in its log.

The largest area is that of the mode at 337 cm⁻¹ (A) in the geometry xx, where the squared entry is 135.3245 Å⁴/amu. With that as 100, at 532 nm and 300 K, the areas are:

| cm⁻¹ | Symmetry | xx | yy | zz | yz | xz | xy |
| --- | --- | --- | --- | --- | --- | --- | --- |
| 18.2 | A | 12.2 | 0.0 | 7.1 | 3.9 | 25.9 | 0.7 |
| 22.6 | A | 7.8 | 9.1 | 0.0 | 0.7 | 33.6 | 77.5 |
| 24.0 | A | 0.0 | 10.6 | 0.3 | 16.6 | 12.8 | 5.0 |
| 24.9 | A | 17.7 | 32.3 | 0.8 | 1.4 | 17.4 | 15.5 |
| 26.3 | A | 8.5 | 90.9 | 4.3 | 0.1 | 26.0 | 7.1 |
| 28.7 | A | 8.0 | 39.8 | 4.2 | 11.0 | 0.1 | 3.0 |
| 29.7 | A | 0.1 | 1.9 | 1.7 | 0.0 | 25.7 | 1.1 |
| 30.7 | A | 5.0 | 9.7 | 54.7 | 13.2 | 2.6 | 6.0 |
| 31.6 | A | 1.2 | 1.0 | 1.9 | 0.9 | 2.8 | 1.1 |
| 32.6 | A | 31.4 | 38.0 | 8.4 | 0.5 | 6.7 | 30.8 |
| 35.3 | A | 4.3 | 66.3 | 5.6 | 16.5 | 2.2 | 2.0 |
| 36.0 | A | 6.8 | 12.9 | 2.2 | 4.0 | 1.2 | 0.9 |
| 36.7 | A | 2.3 | 0.7 | 6.3 | 0.2 | 1.1 | 0.6 |
| 38.7 | A | 1.6 | 69.8 | 2.3 | 1.6 | 1.1 | 0.3 |
| 39.7 | A | 1.8 | 14.6 | 12.5 | 1.0 | 1.1 | 12.9 |
| 41.4 | A | 0.3 | 4.5 | 4.7 | 2.2 | 0.1 | 0.0 |
| 41.9 | A | 5.7 | 0.3 | 15.4 | 3.2 | 0.0 | 1.1 |
| 42.5 | A | 2.9 | 2.2 | 1.3 | 1.8 | 8.0 | 4.8 |
| 43.3 | A | 0.6 | 23.3 | 0.4 | 0.4 | 2.3 | 7.1 |
| 44.7 | A | 15.8 | 2.5 | 5.0 | 0.0 | 0.8 | 2.5 |
| 45.8 | A | 0.3 | 0.3 | 0.4 | 1.3 | 24.4 | 7.2 |
| 48.1 | A | 0.4 | 0.0 | 1.7 | 0.1 | 1.2 | 1.6 |
| 48.5 | A | 19.5 | 31.8 | 1.2 | 0.6 | 0.5 | 12.3 |
| 49.6 | A | 0.7 | 2.3 | 1.4 | 0.0 | 0.1 | 2.0 |
| 50.4 | A | 0.9 | 3.5 | 0.1 | 3.8 | 0.0 | 0.1 |
| 51.1 | A | 1.3 | 1.1 | 3.5 | 3.2 | 5.0 | 0.3 |
| 51.9 | A | 0.0 | 14.2 | 0.4 | 0.9 | 0.5 | 3.4 |
| 53.7 | A | 9.6 | 6.7 | 0.1 | 1.7 | 1.3 | 12.6 |
| 54.3 | A | 1.1 | 10.6 | 3.9 | 0.1 | 7.6 | 21.2 |
| 55.1 | A | 4.8 | 9.5 | 16.4 | 0.7 | 0.9 | 10.6 |
| 58.0 | A | 3.6 | 0.0 | 5.7 | 0.5 | 0.7 | 4.2 |
| 58.9 | A | 10.4 | 43.1 | 6.5 | 1.9 | 0.3 | 19.0 |
| 59.5 | A | 1.1 | 0.3 | 1.7 | 0.0 | 7.6 | 4.7 |
| 60.5 | A | 9.0 | 6.1 | 0.1 | 0.6 | 0.2 | 0.2 |
| 60.8 | A | 7.8 | 36.8 | 30.2 | 1.5 | 0.2 | 4.2 |
| 62.7 | A | 17.8 | 1.0 | 7.9 | 0.0 | 0.0 | 5.2 |
| 63.9 | A | 0.2 | 2.2 | 3.2 | 0.1 | 7.9 | 5.7 |
| 65.6 | A | 1.5 | 5.8 | 0.3 | 1.6 | 4.0 | 0.2 |
| 66.9 | A | 9.8 | 62.1 | 5.2 | 0.1 | 0.5 | 13.2 |
| 67.0 | A | 1.0 | 1.0 | 5.5 | 0.0 | 0.3 | 11.9 |
| 68.9 | A | 5.5 | 10.0 | 5.9 | 0.0 | 2.7 | 2.2 |
| 70.6 | A | 5.1 | 8.0 | 0.4 | 1.9 | 0.5 | 0.0 |
| 70.9 | A | 0.4 | 0.2 | 4.5 | 0.1 | 0.0 | 3.3 |
| 72.2 | A | 2.0 | 1.4 | 4.1 | 0.3 | 0.0 | 25.4 |
| 74.5 | A | 4.4 | 27.4 | 1.8 | 0.0 | 0.0 | 5.4 |
| 75.6 | A | 1.6 | 7.3 | 2.3 | 1.6 | 0.1 | 2.4 |
| 76.8 | A | 1.1 | 1.8 | 0.1 | 0.0 | 0.9 | 0.1 |
| 77.2 | A | 2.7 | 0.0 | 0.0 | 1.4 | 0.2 | 5.5 |
| 79.4 | A | 0.2 | 1.5 | 6.5 | 4.1 | 0.1 | 0.2 |
| 81.3 | A | 0.9 | 4.8 | 0.2 | 1.1 | 0.6 | 22.6 |
| 82.5 | A | 0.2 | 1.6 | 0.2 | 0.1 | 0.0 | 5.8 |
| 83.5 | A | 0.8 | 0.3 | 1.1 | 1.4 | 0.1 | 2.9 |
| 84.8 | A | 7.4 | 74.2 | 1.4 | 0.0 | 0.1 | 6.8 |
| 85.0 | A | 1.4 | 0.3 | 1.3 | 0.0 | 0.1 | 0.0 |
| 86.0 | A | 0.7 | 5.4 | 0.9 | 0.0 | 0.3 | 1.3 |
| 88.2 | A | 1.1 | 0.8 | 1.7 | 0.0 | 0.0 | 0.5 |
| 89.9 | A | 4.6 | 0.0 | 0.1 | 0.0 | 4.5 | 14.4 |
| 90.7 | A | 0.1 | 1.2 | 0.3 | 0.0 | 0.1 | 0.0 |
| 91.3 | A | 0.0 | 0.0 | 3.1 | 0.1 | 1.2 | 1.3 |
| 93.6 | A | 5.6 | 0.5 | 5.1 | 0.5 | 0.3 | 17.0 |
| 95.0 | A | 0.9 | 0.1 | 4.2 | 1.1 | 0.1 | 3.6 |
| 95.5 | A | 1.6 | 0.4 | 3.4 | 0.0 | 0.0 | 6.6 |
| 96.5 | A | 20.4 | 18.7 | 4.6 | 0.5 | 0.1 | 0.4 |
| 98.9 | A | 13.4 | 2.4 | 0.2 | 0.1 | 0.4 | 1.4 |
| 100.4 | A | 1.9 | 0.0 | 0.3 | 4.4 | 0.2 | 4.2 |
| 101.4 | A | 0.0 | 6.5 | 6.4 | 6.1 | 1.1 | 0.7 |
| 104.2 | A | 0.5 | 34.1 | 9.2 | 2.6 | 0.3 | 4.5 |
| 105.9 | A | 0.5 | 0.1 | 16.2 | 0.1 | 0.9 | 0.5 |
| 107.5 | A | 0.6 | 40.8 | 13.0 | 1.5 | 0.6 | 0.5 |
| 108.3 | A | 11.1 | 5.5 | 0.3 | 2.8 | 0.1 | 0.4 |
| 109.5 | A | 2.0 | 0.3 | 1.7 | 1.0 | 1.4 | 0.9 |
| 110.9 | A | 3.4 | 0.2 | 14.4 | 1.2 | 0.6 | 0.1 |
| 111.3 | A | 0.0 | 0.0 | 0.0 | 0.2 | 0.6 | 6.0 |
| 111.8 | A | 2.6 | 1.9 | 2.9 | 1.4 | 0.7 | 0.5 |
| 114.1 | A | 1.0 | 0.9 | 9.1 | 0.1 | 0.8 | 0.0 |
| 114.7 | A | 1.2 | 8.8 | 0.0 | 0.2 | 0.1 | 3.3 |
| 116.2 | A | 1.2 | 2.0 | 0.0 | 0.2 | 0.1 | 10.4 |
| 117.1 | A | 0.3 | 20.6 | 3.3 | 0.0 | 0.2 | 3.0 |
| 119.5 | A | 2.0 | 2.2 | 1.9 | 0.3 | 0.0 | 2.0 |
| 120.9 | A | 0.2 | 0.7 | 0.7 | 0.2 | 0.1 | 7.1 |
| 121.2 | A | 6.6 | 1.6 | 1.3 | 0.0 | 2.1 | 7.8 |
| 123.1 | A | 0.5 | 1.4 | 0.0 | 3.0 | 0.0 | 0.1 |
| 124.1 | A | 0.2 | 2.2 | 0.2 | 0.6 | 1.0 | 2.6 |
| 129.1 | A | 1.9 | 1.7 | 1.7 | 5.0 | 1.4 | 0.2 |
| 129.4 | A | 4.1 | 5.1 | 1.2 | 0.2 | 0.5 | 0.6 |
| 131.5 | A | 0.1 | 0.0 | 3.2 | 1.7 | 0.1 | 0.1 |
| 134.8 | A | 5.7 | 7.8 | 0.5 | 0.2 | 2.3 | 0.2 |
| 138.7 | A | 1.3 | 1.4 | 0.3 | 0.5 | 0.2 | 1.0 |
| 140.5 | A | 0.2 | 0.0 | 0.1 | 0.5 | 0.1 | 0.4 |
| 141.7 | A | 1.3 | 0.0 | 0.0 | 0.4 | 4.1 | 10.6 |
| 145.7 | A | 0.7 | 1.9 | 0.1 | 0.4 | 0.1 | 0.8 |
| 148.7 | A | 0.0 | 5.5 | 1.4 | 0.8 | 0.1 | 4.3 |
| 149.2 | A | 11.2 | 15.2 | 0.6 | 0.2 | 0.1 | 4.1 |
| 150.1 | A | 0.2 | 0.2 | 0.8 | 0.2 | 0.1 | 1.4 |
| 151.6 | A | 0.6 | 2.1 | 0.1 | 0.0 | 0.9 | 0.4 |
| 154.5 | A | 1.0 | 0.3 | 0.2 | 0.2 | 0.6 | 12.9 |
| 156.6 | A | 2.9 | 2.7 | 2.0 | 0.5 | 0.5 | 4.9 |
| 160.1 | A | 1.2 | 3.2 | 0.3 | 0.2 | 0.1 | 0.0 |
| 162.8 | A | 0.0 | 1.2 | 0.2 | 1.6 | 0.0 | 4.9 |
| 164.1 | A | 4.0 | 0.0 | 0.0 | 0.8 | 0.9 | 0.2 |
| 165.7 | A | 0.4 | 2.3 | 0.3 | 0.3 | 0.0 | 0.0 |
| 169.4 | A | 0.1 | 0.5 | 0.0 | 0.3 | 0.3 | 9.8 |
| 169.6 | A | 0.3 | 10.9 | 1.5 | 0.3 | 0.0 | 0.0 |
| 172.8 | A | 0.4 | 7.9 | 0.0 | 0.0 | 0.8 | 25.6 |
| 174.1 | A | 2.8 | 0.6 | 0.2 | 0.1 | 0.3 | 5.0 |
| 175.1 | A | 2.2 | 1.4 | 1.0 | 0.3 | 2.2 | 0.4 |
| 176.2 | A | 1.7 | 1.7 | 0.4 | 0.1 | 1.4 | 5.1 |
| 183.6 | A | 0.0 | 0.1 | 0.2 | 0.0 | 1.3 | 3.7 |
| 189.5 | A | 0.0 | 10.8 | 0.5 | 1.0 | 0.5 | 0.2 |
| 190.5 | A | 65.5 | 37.7 | 0.2 | 0.2 | 0.4 | 2.0 |
| 194.8 | A | 4.9 | 0.0 | 0.1 | 3.2 | 0.0 | 1.0 |
| 196.2 | A | 53.6 | 11.0 | 6.5 | 2.0 | 0.5 | 1.0 |
| 196.5 | A | 25.0 | 8.8 | 2.8 | 0.0 | 0.1 | 0.0 |
| 202.7 | A | 49.6 | 13.8 | 5.1 | 0.0 | 0.2 | 3.0 |
| 206.8 | A | 1.3 | 0.1 | 0.6 | 0.2 | 0.0 | 0.3 |
| 208.3 | A | 33.8 | 4.9 | 0.9 | 0.6 | 0.2 | 0.4 |
| 210.9 | A | 1.3 | 10.5 | 1.9 | 1.1 | 2.3 | 0.5 |
| 213.7 | A | 0.5 | 6.2 | 2.1 | 1.0 | 0.0 | 1.1 |
| 215.6 | A | 0.3 | 0.4 | 0.9 | 0.6 | 0.3 | 1.5 |
| 218.1 | A | 0.1 | 0.2 | 0.0 | 0.1 | 0.0 | 0.8 |
| 219.7 | A | 13.3 | 4.7 | 0.1 | 0.6 | 0.3 | 0.1 |
| 221.7 | A | 2.3 | 1.3 | 0.1 | 0.1 | 0.2 | 0.9 |
| 239.2 | A | 7.3 | 0.1 | 0.2 | 0.0 | 1.5 | 0.0 |
| 246.2 | A | 10.3 | 20.4 | 7.1 | 0.0 | 0.5 | 0.1 |
| 249.2 | A | 1.9 | 11.1 | 0.1 | 0.1 | 0.0 | 1.5 |
| 254.9 | A | 0.0 | 0.5 | 3.1 | 0.1 | 0.9 | 2.5 |
| 265.1 | A | 2.9 | 0.4 | 0.7 | 0.0 | 0.8 | 1.3 |
| 290.1 | A | 3.4 | 23.1 | 3.7 | 0.5 | 0.4 | 15.5 |
| 292.0 | A | 0.4 | 1.4 | 0.1 | 0.1 | 2.3 | 4.5 |
| 298.0 | A | 10.3 | 15.2 | 0.1 | 2.2 | 1.1 | 63.1 |
| 298.6 | A | 0.3 | 2.8 | 1.5 | 0.0 | 20.7 | 19.1 |
| 305.1 | A | 2.0 | 7.4 | 1.4 | 0.1 | 1.1 | 12.4 |
| 306.9 | A | 18.9 | 6.4 | 0.6 | 1.2 | 7.1 | 21.5 |
| 313.8 | A | 10.6 | 11.9 | 0.8 | 0.4 | 0.0 | 32.9 |
| 314.2 | A | 4.3 | 0.5 | 0.5 | 0.5 | 0.3 | 3.9 |
| 315.6 | A | 0.1 | 0.0 | 0.7 | 1.2 | 6.5 | 4.0 |
| 316.2 | A | 3.3 | 15.2 | 1.2 | 0.1 | 1.2 | 20.7 |
| 326.6 | A | 0.5 | 0.6 | 0.3 | 0.1 | 2.7 | 1.7 |
| 330.4 | A | 0.8 | 0.4 | 0.0 | 0.0 | 2.0 | 3.3 |
| 332.2 | A | 11.7 | 14.7 | 0.4 | 0.0 | 1.5 | 6.7 |
| 334.6 | A | 24.5 | 10.0 | 2.3 | 0.3 | 1.1 | 1.5 |
| 335.5 | A | 48.8 | 67.3 | 1.5 | 0.0 | 0.9 | 1.0 |
| 335.9 | A | 2.1 | 4.8 | 0.1 | 0.2 | 0.1 | 0.0 |
| 336.9 | A | 100.0 | 55.1 | 0.2 | 1.7 | 0.0 | 0.1 |
| 339.4 | A | 36.5 | 3.1 | 0.0 | 5.8 | 0.1 | 10.6 |
| 341.8 | A | 11.5 | 1.5 | 0.3 | 0.6 | 0.2 | 1.1 |
| 343.2 | A | 5.4 | 4.8 | 2.4 | 3.9 | 0.6 | 0.2 |
| 344.0 | A | 2.4 | 0.0 | 0.6 | 1.9 | 0.1 | 0.0 |
| 346.5 | A | 38.6 | 40.7 | 0.6 | 3.1 | 0.1 | 1.9 |
| 347.7 | A | 21.3 | 25.1 | 0.1 | 0.0 | 0.9 | 0.7 |
| 348.7 | A | 14.4 | 10.1 | 1.1 | 1.7 | 1.1 | 3.2 |
| 356.2 | A | 21.5 | 1.9 | 2.0 | 2.3 | 0.0 | 0.0 |
| 358.3 | A | 14.8 | 24.2 | 0.2 | 2.3 | 0.1 | 0.0 |
| 363.1 | A | 25.1 | 79.4 | 0.2 | 0.5 | 0.0 | 4.9 |
| 388.7 | A | 1.9 | 5.0 | 3.4 | 0.1 | 0.1 | 0.0 |
| 392.2 | A | 4.8 | 0.3 | 1.9 | 1.3 | 0.0 | 1.2 |
| 394.7 | A | 0.8 | 2.8 | 6.6 | 2.0 | 0.4 | 0.0 |
| 395.6 | A | 13.1 | 9.1 | 10.6 | 4.1 | 0.7 | 0.0 |
| 398.5 | A | 7.0 | 8.6 | 14.5 | 1.5 | 0.3 | 0.2 |
| 403.3 | A | 1.7 | 3.0 | 1.3 | 0.8 | 0.1 | 0.0 |
| 409.1 | A | 12.8 | 9.6 | 19.7 | 0.9 | 0.7 | 0.0 |
| 417.6 | A | 5.1 | 2.7 | 4.6 | 0.1 | 0.0 | 0.0 |
| 432.7 | A | 0.9 | 7.1 | 15.3 | 1.2 | 0.0 | 0.2 |
| 434.9 | A | 5.7 | 4.3 | 24.1 | 0.4 | 0.1 | 0.0 |
| 441.1 | A | 3.1 | 4.8 | 24.4 | 2.0 | 0.5 | 0.0 |
| 445.6 | A | 0.0 | 0.1 | 6.0 | 0.4 | 0.1 | 0.0 |
| 449.1 | A | 8.6 | 5.7 | 33.4 | 1.5 | 0.2 | 0.1 |
| 472.7 | A | 0.0 | 0.2 | 1.0 | 0.2 | 0.0 | 0.3 |
| 473.7 | A | 0.0 | 0.1 | 0.3 | 0.0 | 0.0 | 0.0 |
| 474.5 | A | 0.0 | 0.1 | 0.1 | 0.0 | 0.5 | 0.2 |
| 474.7 | A | 0.1 | 0.1 | 0.1 | 1.4 | 0.2 | 0.0 |
| 484.5 | A | 0.1 | 0.7 | 0.8 | 0.1 | 0.0 | 0.0 |
| 485.1 | A | 0.0 | 0.1 | 2.0 | 0.1 | 0.0 | 0.0 |
| 486.4 | A | 0.1 | 0.0 | 0.3 | 0.0 | 0.0 | 0.0 |
| 487.4 | A | 0.8 | 0.0 | 0.6 | 0.2 | 0.3 | 0.4 |
| 488.3 | A | 0.6 | 0.1 | 5.1 | 0.0 | 0.0 | 0.2 |
| 491.1 | A | 0.1 | 0.3 | 1.7 | 0.0 | 0.1 | 0.2 |

The polar modes' values are for transverse waves, and a geometry that makes a longitudinal or an oblique wave would shift them.

The Raman tensors are static ones, which hold for a laser well below the crystal's electronic transitions. On its k-mesh, r²SCAN+rVV10 gives a gap of 1.76 eV and a smallest direct gap of 1.78 eV. The r²SCAN run for the field gives a gap of 1.77 eV on its own mesh. The laser's 2.33 eV is above every gap calculated here, so the crystal is likely to absorb the light and scatter it resonantly.

These gaps are only a guide to where absorption starts, since semilocal functionals tend to make gaps too small, a k-mesh can miss the band edges, and excitons are left out. The modes' frequencies and symmetries don't depend on the laser, but the strengths are those of scattering far from resonance, and a spectrum measured with this laser may have different ones.

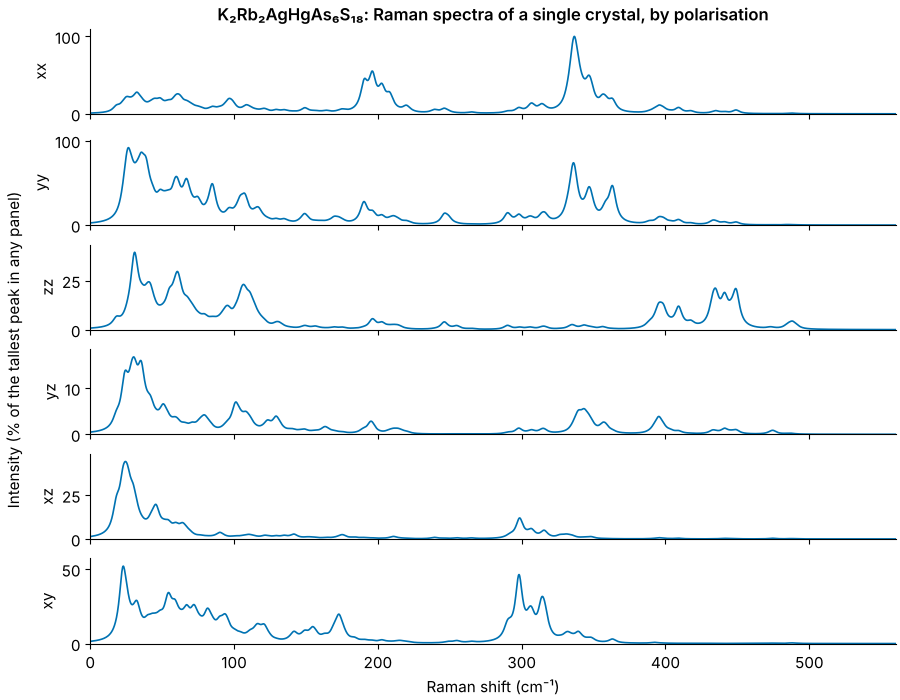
The Raman spectra of a single crystal of ordering F1-1 (P1) at 532 nm and 300 K, with resonance left out. Each panel's two letters are the Cartesian axes along which the incoming and the scattered light are polarised, and each has its own scale. Lines are drawn 6 cm⁻¹ wide.

## Ordering F1-16 (P1)

It stands for 20% of the polymorph at 300 K. Its modes are its own, so what follows isn't averaged with other orderings.

The modes are from r²SCAN+rVV10, and the response to a field from r²SCAN, in our DFT code.

A single crystal shows a mode's Raman tensor entry by entry. With the laser polarised along i and the analyser along j, a line's area goes as the square of the entry ij, summed over a degenerate mode's partners, times (ν₀ − ν)⁴ (n + 1)/ν, as in a powder. The tensors are those calculated for the Raman spectrum, in the Cartesian axes of the relaxed cell, and are printed in its log.

The largest area is that of the mode at 335 cm⁻¹ (A) in the geometry xx, where the squared entry is 209.5271 Å⁴/amu. With that as 100, at 532 nm and 300 K, the areas are:

| cm⁻¹ | Symmetry | xx | yy | zz | yz | xz | xy |
| --- | --- | --- | --- | --- | --- | --- | --- |
| 15.6 | A | 17.4 | 17.6 | 10.7 | 0.4 | 54.5 | 13.6 |
| 21.5 | A | 5.9 | 10.8 | 4.2 | 9.0 | 69.2 | 13.4 |
| 23.2 | A | 1.1 | 1.7 | 0.9 | 1.0 | 0.6 | 19.0 |
| 24.7 | A | 5.0 | 14.0 | 0.0 | 5.6 | 3.5 | 16.6 |
| 26.0 | A | 6.5 | 63.0 | 0.7 | 0.0 | 11.7 | 5.9 |
| 28.6 | A | 4.5 | 7.2 | 0.1 | 0.9 | 0.6 | 0.2 |
| 29.8 | A | 0.7 | 13.7 | 14.9 | 1.8 | 4.4 | 0.4 |
| 30.6 | A | 9.9 | 5.7 | 14.2 | 11.2 | 2.1 | 0.6 |
| 32.7 | A | 6.8 | 2.5 | 15.5 | 3.1 | 0.0 | 9.5 |
| 33.0 | A | 10.6 | 8.7 | 0.1 | 2.3 | 3.9 | 7.0 |
| 35.4 | A | 0.4 | 3.6 | 0.0 | 0.8 | 0.3 | 1.3 |
| 36.0 | A | 6.4 | 5.5 | 10.0 | 7.3 | 0.0 | 0.0 |
| 38.0 | A | 0.0 | 38.0 | 2.1 | 10.2 | 0.0 | 10.1 |
| 38.8 | A | 2.2 | 58.0 | 6.2 | 0.2 | 0.1 | 0.2 |
| 40.2 | A | 0.1 | 4.2 | 0.0 | 0.0 | 0.0 | 8.5 |
| 41.3 | A | 0.3 | 0.2 | 3.4 | 0.0 | 2.4 | 1.4 |
| 42.0 | A | 6.1 | 3.3 | 11.1 | 0.0 | 0.4 | 3.8 |
| 43.0 | A | 0.0 | 0.0 | 1.9 | 0.6 | 0.1 | 1.5 |
| 43.6 | A | 7.2 | 18.1 | 0.1 | 0.8 | 0.8 | 3.0 |
| 45.5 | A | 3.0 | 0.2 | 0.6 | 0.6 | 16.9 | 7.4 |
| 46.2 | A | 0.2 | 11.9 | 0.1 | 0.2 | 0.1 | 0.5 |
| 47.8 | A | 4.3 | 8.9 | 0.0 | 0.6 | 2.4 | 4.1 |
| 48.4 | A | 6.9 | 0.3 | 0.5 | 0.0 | 1.5 | 7.3 |
| 49.4 | A | 0.3 | 1.1 | 5.5 | 1.2 | 0.5 | 0.3 |
| 51.1 | A | 6.1 | 5.4 | 0.0 | 1.8 | 1.2 | 4.1 |
| 51.5 | A | 2.0 | 0.0 | 0.2 | 0.1 | 0.1 | 0.6 |
| 52.2 | A | 0.0 | 16.8 | 1.3 | 2.5 | 1.8 | 0.2 |
| 54.1 | A | 8.9 | 9.3 | 3.4 | 0.2 | 0.5 | 0.7 |
| 55.2 | A | 0.1 | 7.6 | 4.0 | 0.3 | 4.3 | 27.5 |
| 57.2 | A | 0.6 | 0.3 | 0.1 | 2.0 | 0.7 | 12.6 |
| 58.2 | A | 0.0 | 0.9 | 0.2 | 0.2 | 0.4 | 10.0 |
| 58.6 | A | 0.7 | 14.2 | 1.3 | 0.5 | 2.3 | 0.5 |
| 59.2 | A | 4.9 | 7.8 | 2.8 | 0.3 | 5.6 | 1.3 |
| 59.8 | A | 1.3 | 2.1 | 8.3 | 0.2 | 0.5 | 0.1 |
| 60.8 | A | 0.2 | 1.1 | 1.8 | 0.1 | 0.5 | 0.2 |
| 61.8 | A | 4.5 | 6.9 | 3.0 | 0.2 | 0.1 | 3.1 |
| 63.2 | A | 25.0 | 28.8 | 10.8 | 0.0 | 0.1 | 9.9 |
| 64.1 | A | 1.2 | 19.1 | 0.7 | 0.0 | 4.5 | 1.1 |
| 65.7 | A | 3.7 | 1.6 | 9.1 | 0.0 | 1.3 | 3.6 |
| 67.7 | A | 2.5 | 24.5 | 8.1 | 0.2 | 0.0 | 1.3 |
| 68.3 | A | 0.1 | 0.7 | 0.1 | 1.0 | 0.1 | 3.0 |
| 69.3 | A | 1.8 | 6.1 | 0.4 | 0.5 | 2.5 | 2.9 |
| 71.1 | A | 1.3 | 0.3 | 0.1 | 0.2 | 0.4 | 9.1 |
| 71.5 | A | 0.3 | 0.5 | 1.4 | 0.8 | 0.0 | 7.8 |
| 72.6 | A | 5.8 | 15.8 | 0.4 | 0.7 | 0.0 | 19.2 |
| 73.7 | A | 1.2 | 3.7 | 3.8 | 0.1 | 0.2 | 1.8 |
| 74.1 | A | 4.2 | 1.7 | 1.0 | 0.5 | 0.3 | 4.2 |
| 76.8 | A | 0.7 | 15.7 | 0.0 | 0.3 | 2.2 | 4.1 |
| 77.6 | A | 1.2 | 9.8 | 1.2 | 0.0 | 0.8 | 0.1 |
| 79.4 | A | 0.1 | 0.1 | 2.2 | 0.0 | 0.1 | 4.3 |
| 80.8 | A | 0.1 | 26.0 | 2.2 | 0.3 | 0.3 | 5.8 |
| 82.1 | A | 1.5 | 0.8 | 0.0 | 0.4 | 0.1 | 0.1 |
| 83.5 | A | 1.1 | 5.8 | 0.4 | 0.2 | 0.0 | 0.0 |
| 85.1 | A | 2.3 | 4.8 | 0.0 | 0.0 | 0.1 | 0.1 |
| 86.4 | A | 0.0 | 0.0 | 0.7 | 0.5 | 1.3 | 6.9 |
| 88.0 | A | 2.6 | 0.3 | 0.6 | 0.2 | 2.2 | 7.7 |
| 88.8 | A | 0.6 | 0.4 | 1.7 | 0.1 | 0.1 | 0.4 |
| 90.2 | A | 1.4 | 0.1 | 0.5 | 0.1 | 0.0 | 0.0 |
| 91.8 | A | 5.5 | 2.7 | 0.0 | 0.4 | 0.0 | 0.0 |
| 93.3 | A | 9.3 | 1.6 | 0.0 | 0.2 | 0.3 | 1.9 |
| 94.1 | A | 4.3 | 1.8 | 1.7 | 0.0 | 0.0 | 8.8 |
| 96.1 | A | 1.5 | 5.8 | 1.0 | 0.1 | 0.5 | 7.5 |
| 97.0 | A | 0.1 | 3.6 | 0.2 | 0.0 | 0.1 | 0.0 |
| 99.6 | A | 2.5 | 0.4 | 0.4 | 2.4 | 0.0 | 1.3 |
| 101.0 | A | 0.3 | 16.7 | 7.5 | 3.5 | 1.3 | 0.9 |
| 102.0 | A | 2.6 | 2.1 | 0.1 | 1.4 | 0.0 | 8.3 |
| 104.1 | A | 1.0 | 0.2 | 3.1 | 1.1 | 0.2 | 0.5 |
| 105.3 | A | 3.2 | 39.8 | 19.9 | 0.1 | 0.1 | 0.0 |
| 107.5 | A | 0.7 | 0.0 | 0.2 | 0.3 | 0.5 | 1.7 |
| 107.8 | A | 4.4 | 1.0 | 16.8 | 1.0 | 0.0 | 0.3 |
| 109.1 | A | 0.8 | 0.9 | 0.0 | 1.7 | 0.9 | 0.2 |
| 110.6 | A | 0.0 | 0.6 | 0.3 | 0.0 | 0.0 | 0.2 |
| 111.9 | A | 3.7 | 6.2 | 0.7 | 0.5 | 0.3 | 0.2 |
| 112.3 | A | 0.0 | 1.1 | 0.2 | 0.4 | 0.3 | 0.1 |
| 114.1 | A | 3.9 | 0.9 | 7.6 | 0.5 | 0.0 | 0.1 |
| 115.4 | A | 0.0 | 0.1 | 0.0 | 1.0 | 0.1 | 8.3 |
| 116.5 | A | 3.2 | 13.1 | 0.9 | 0.0 | 0.6 | 0.0 |
| 118.2 | A | 0.9 | 0.0 | 1.0 | 0.1 | 0.6 | 2.1 |
| 120.0 | A | 0.0 | 8.6 | 0.2 | 0.1 | 0.0 | 1.6 |
| 120.7 | A | 2.5 | 0.1 | 0.2 | 0.4 | 0.5 | 0.1 |
| 121.5 | A | 1.2 | 1.6 | 3.3 | 0.1 | 0.2 | 8.2 |
| 123.2 | A | 1.8 | 1.0 | 0.0 | 0.1 | 0.0 | 0.3 |
| 124.5 | A | 0.1 | 0.4 | 1.1 | 1.8 | 0.0 | 0.1 |
| 125.9 | A | 0.4 | 0.2 | 0.0 | 3.6 | 0.8 | 2.2 |
| 127.6 | A | 4.9 | 0.3 | 0.8 | 1.8 | 0.0 | 1.0 |
| 129.8 | A | 1.4 | 0.9 | 1.1 | 0.4 | 1.5 | 0.0 |
| 131.6 | A | 1.0 | 5.4 | 3.1 | 0.4 | 0.6 | 0.0 |
| 134.5 | A | 4.0 | 1.7 | 1.2 | 0.0 | 0.5 | 0.2 |
| 140.2 | A | 0.7 | 0.5 | 0.3 | 0.1 | 0.1 | 1.8 |
| 141.4 | A | 0.1 | 0.1 | 0.1 | 0.1 | 2.8 | 7.2 |
| 145.4 | A | 0.4 | 5.5 | 1.0 | 0.2 | 0.3 | 1.9 |
| 146.9 | A | 0.8 | 1.0 | 0.0 | 0.6 | 0.0 | 0.4 |
| 148.5 | A | 2.4 | 3.8 | 0.2 | 0.0 | 0.0 | 6.4 |
| 150.1 | A | 0.1 | 1.1 | 0.1 | 0.2 | 0.4 | 0.3 |
| 151.6 | A | 0.7 | 2.5 | 0.0 | 0.0 | 0.2 | 0.3 |
| 154.0 | A | 0.8 | 0.8 | 0.0 | 0.3 | 0.4 | 9.9 |
| 155.2 | A | 1.5 | 1.8 | 0.8 | 0.2 | 0.5 | 1.9 |
| 160.2 | A | 1.7 | 1.4 | 0.2 | 0.1 | 0.0 | 0.0 |
| 162.3 | A | 0.7 | 0.0 | 0.7 | 0.7 | 0.0 | 2.2 |
| 164.0 | A | 0.4 | 0.2 | 0.0 | 0.3 | 0.5 | 0.4 |
| 165.0 | A | 2.3 | 1.9 | 0.2 | 0.2 | 0.2 | 0.6 |
| 167.8 | A | 0.1 | 8.1 | 0.8 | 1.0 | 0.0 | 0.0 |
| 169.5 | A | 0.0 | 0.0 | 0.0 | 0.2 | 0.1 | 4.8 |
| 171.8 | A | 0.6 | 4.3 | 0.0 | 0.1 | 1.0 | 16.0 |
| 173.8 | A | 0.0 | 1.8 | 0.0 | 0.2 | 1.5 | 1.9 |
| 174.3 | A | 0.3 | 0.8 | 0.3 | 0.0 | 0.7 | 5.9 |
| 175.4 | A | 1.7 | 1.0 | 0.6 | 0.0 | 0.3 | 0.0 |
| 178.9 | A | 0.0 | 0.1 | 0.0 | 0.0 | 0.1 | 4.0 |
| 189.8 | A | 40.1 | 32.1 | 0.2 | 0.4 | 0.1 | 1.4 |
| 193.2 | A | 1.8 | 1.4 | 0.7 | 1.5 | 0.3 | 0.3 |
| 194.4 | A | 0.3 | 0.0 | 0.1 | 0.4 | 0.0 | 0.1 |
| 195.3 | A | 52.1 | 9.6 | 6.5 | 1.6 | 0.2 | 0.7 |
| 197.7 | A | 10.8 | 1.3 | 1.2 | 0.2 | 0.7 | 0.0 |
| 203.3 | A | 20.5 | 7.8 | 2.1 | 0.0 | 0.0 | 1.5 |
| 206.0 | A | 0.1 | 0.0 | 0.4 | 0.0 | 0.0 | 0.2 |
| 208.4 | A | 19.7 | 2.4 | 0.6 | 0.5 | 0.1 | 0.1 |
| 210.9 | A | 3.5 | 13.1 | 0.5 | 0.0 | 0.0 | 0.8 |
| 212.0 | A | 0.1 | 0.5 | 2.4 | 1.4 | 1.5 | 2.0 |
| 215.7 | A | 0.0 | 0.4 | 0.0 | 0.1 | 0.2 | 0.4 |
| 217.1 | A | 2.1 | 0.7 | 0.0 | 0.1 | 0.0 | 0.9 |
| 219.2 | A | 6.0 | 1.9 | 0.0 | 0.2 | 0.3 | 0.1 |
| 222.7 | A | 1.4 | 0.9 | 0.0 | 0.0 | 0.1 | 0.6 |
| 233.4 | A | 2.3 | 0.1 | 0.1 | 0.0 | 1.6 | 0.0 |
| 242.0 | A | 9.3 | 14.2 | 4.8 | 0.0 | 0.1 | 0.1 |
| 248.8 | A | 0.2 | 0.9 | 0.5 | 0.0 | 0.4 | 3.0 |
| 251.8 | A | 1.3 | 6.9 | 0.6 | 0.0 | 0.2 | 0.0 |
| 266.0 | A | 1.9 | 0.2 | 0.5 | 0.0 | 0.3 | 1.0 |
| 291.1 | A | 2.8 | 14.6 | 1.4 | 0.5 | 0.1 | 16.4 |
| 293.6 | A | 0.1 | 2.1 | 1.2 | 0.0 | 1.6 | 0.0 |
| 298.1 | A | 1.5 | 0.1 | 0.2 | 0.2 | 7.9 | 44.3 |
| 298.8 | A | 5.8 | 9.7 | 0.1 | 1.3 | 7.7 | 25.4 |
| 304.4 | A | 0.0 | 1.0 | 1.2 | 0.0 | 0.7 | 1.9 |
| 308.7 | A | 8.7 | 2.6 | 0.5 | 0.4 | 5.8 | 18.9 |
| 313.0 | A | 5.0 | 8.0 | 0.0 | 0.1 | 0.0 | 17.6 |
| 313.9 | A | 7.1 | 3.6 | 0.6 | 1.4 | 3.2 | 5.3 |
| 315.0 | A | 2.7 | 1.5 | 0.0 | 0.0 | 3.7 | 5.6 |
| 315.8 | A | 0.1 | 3.3 | 1.2 | 0.1 | 0.2 | 11.4 |
| 326.8 | A | 2.0 | 1.1 | 0.1 | 0.2 | 2.6 | 1.6 |
| 330.0 | A | 0.7 | 0.9 | 0.1 | 0.0 | 0.5 | 0.1 |
| 331.7 | A | 1.9 | 1.9 | 0.1 | 0.0 | 0.5 | 4.7 |
| 333.2 | A | 0.1 | 5.3 | 0.2 | 0.1 | 1.6 | 0.2 |
| 334.5 | A | 12.4 | 7.1 | 0.1 | 0.7 | 0.1 | 0.0 |
| 335.3 | A | 100.0 | 73.3 | 1.5 | 1.5 | 0.1 | 0.1 |
| 336.4 | A | 42.3 | 22.0 | 0.6 | 2.7 | 0.1 | 0.2 |
| 338.8 | A | 2.0 | 0.3 | 0.0 | 0.7 | 0.1 | 7.8 |
| 340.7 | A | 1.7 | 0.2 | 0.6 | 0.9 | 0.0 | 0.1 |
| 344.0 | A | 2.2 | 5.7 | 1.5 | 0.1 | 0.1 | 0.7 |
| 344.9 | A | 8.4 | 16.5 | 0.0 | 0.2 | 0.1 | 0.1 |
| 346.6 | A | 0.0 | 3.2 | 1.4 | 1.9 | 1.4 | 0.5 |
| 348.0 | A | 21.8 | 12.8 | 0.0 | 3.9 | 0.0 | 0.6 |
| 349.4 | A | 25.7 | 21.2 | 0.5 | 2.0 | 0.2 | 1.5 |
| 357.2 | A | 20.1 | 20.2 | 0.2 | 0.1 | 0.2 | 0.0 |
| 357.8 | A | 2.5 | 1.8 | 0.8 | 2.4 | 0.0 | 0.1 |
| 363.5 | A | 12.5 | 47.0 | 0.1 | 0.2 | 0.0 | 3.4 |
| 386.5 | A | 1.1 | 3.0 | 1.9 | 0.1 | 0.1 | 0.0 |
| 391.7 | A | 7.0 | 2.0 | 2.0 | 0.1 | 0.0 | 0.7 |
| 393.9 | A | 0.7 | 1.0 | 3.2 | 1.6 | 0.3 | 0.0 |
| 395.1 | A | 6.5 | 3.9 | 5.9 | 2.0 | 0.5 | 0.1 |
| 398.0 | A | 4.0 | 4.9 | 8.5 | 0.6 | 0.1 | 0.0 |
| 403.3 | A | 1.4 | 2.6 | 1.4 | 1.7 | 0.0 | 0.0 |
| 409.4 | A | 8.6 | 6.2 | 11.5 | 0.6 | 0.4 | 0.0 |
| 416.7 | A | 2.6 | 1.4 | 2.3 | 0.1 | 0.0 | 0.0 |
| 434.7 | A | 1.1 | 5.1 | 13.6 | 0.7 | 0.0 | 0.1 |
| 437.9 | A | 3.0 | 1.2 | 11.8 | 0.1 | 0.0 | 0.0 |
| 440.3 | A | 0.5 | 1.5 | 4.9 | 0.3 | 0.5 | 0.0 |
| 444.4 | A | 6.9 | 4.8 | 43.8 | 1.3 | 0.1 | 0.0 |
| 447.7 | A | 0.9 | 1.4 | 0.1 | 0.9 | 0.1 | 0.1 |
| 470.2 | A | 0.1 | 0.2 | 0.4 | 0.1 | 0.0 | 0.2 |
| 472.0 | A | 0.0 | 0.0 | 0.7 | 0.0 | 0.3 | 0.1 |
| 473.1 | A | 0.0 | 0.0 | 0.2 | 0.1 | 0.1 | 0.0 |
| 475.0 | A | 0.0 | 0.0 | 0.1 | 0.8 | 0.1 | 0.0 |
| 482.1 | A | 0.0 | 0.5 | 0.9 | 0.0 | 0.0 | 0.0 |
| 484.6 | A | 0.0 | 0.1 | 1.3 | 0.1 | 0.0 | 0.0 |
| 485.4 | A | 0.1 | 0.0 | 0.2 | 0.0 | 0.0 | 0.0 |
| 487.9 | A | 1.3 | 0.1 | 1.9 | 0.0 | 0.3 | 0.5 |
| 490.0 | A | 0.1 | 0.1 | 1.6 | 0.0 | 0.0 | 0.0 |
| 491.4 | A | 0.0 | 0.1 | 0.7 | 0.0 | 0.1 | 0.1 |

The polar modes' values are for transverse waves, and a geometry that makes a longitudinal or an oblique wave would shift them.

The Raman tensors are static ones, which hold for a laser well below the crystal's electronic transitions. On its k-mesh, r²SCAN+rVV10 gives a gap of 1.68 eV and a smallest direct gap of 1.69 eV. The r²SCAN run for the field gives a gap of 1.70 eV on its own mesh. The laser's 2.33 eV is above every gap calculated here, so the crystal is likely to absorb the light and scatter it resonantly.

These gaps are only a guide to where absorption starts, since semilocal functionals tend to make gaps too small, a k-mesh can miss the band edges, and excitons are left out. The modes' frequencies and symmetries don't depend on the laser, but the strengths are those of scattering far from resonance, and a spectrum measured with this laser may have different ones.

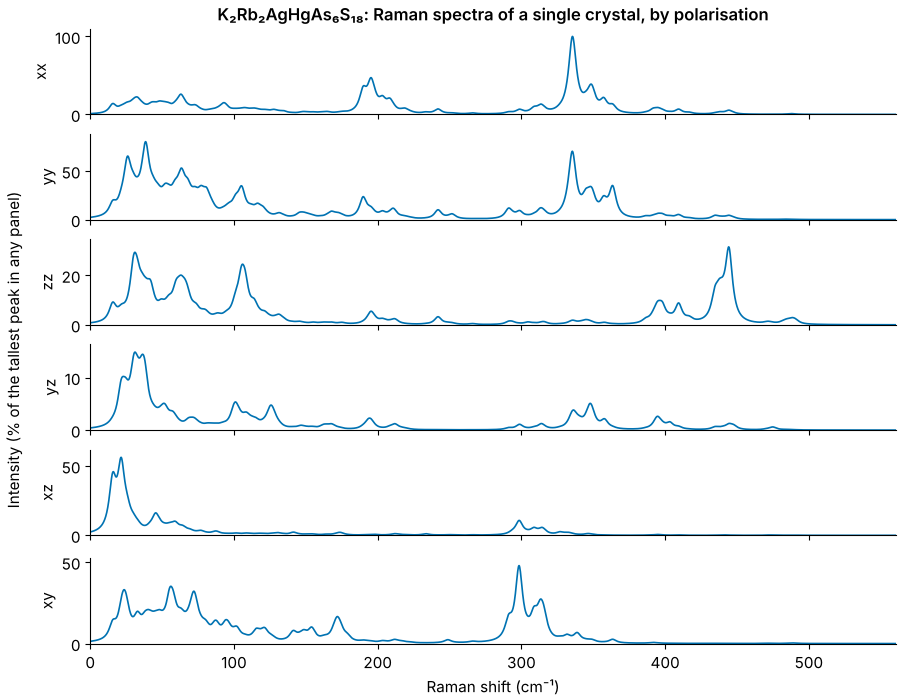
The Raman spectra of a single crystal of ordering F1-16 (P1) at 532 nm and 300 K, with resonance left out. Each panel's two letters are the Cartesian axes along which the incoming and the scattered light are polarised, and each has its own scale. Lines are drawn 6 cm⁻¹ wide.
